# The electronic properties of each polymorph of Mn2Si3S9O

The nominal charges in Mn2Si3S9O are Mn +4, Si +4, S -2 and O -2. A search with a learned interatomic potential found its low states, of which a few were chosen to stand for the rest. The states were relaxed in DFT (VASP 6.6.1, r²SCAN+rVV10, PAW, a cutoff of 600 eV, no spin-orbit coupling and no U), keeping their symmetry. They were picked by the potential's energies, as the lowest states of the close polymorphs and of some unlike ones, with samples of the orderings, so some low states are left out. The relaxations used a coarser k-mesh than the final energies and bands. Spins started parallel, so other magnetic orders weren't tried here. A structure is given by its space group, its conventional cell in Å and degrees, and one atom of each site, with its Wyckoff position and fractional coordinates. Wave vectors and meshes refer to the primitive cell that was calculated, which isn't always the one printed. An atom's neighbours are those within 1.2 times the distance of its nearest, with each distance scaled by the two atoms' covalent radii, and any within the sum of those radii.

The states, with their space group (at a looser tolerance than in the listed structures), their energy in meV per atom above the lowest in DFT and in the learned potential, their volume in Å³/atom, and their r²SCAN+rVV10 gap in eV:
S473 (an ordered state), Cm: 0.0, +36.7, 20.71, 0.10, spin-polarised
F1-1 (one ordering of polymorph F1), P1: +14.1, 0.0, 22.73, 1.58, spin-polarised
F2-1 (one ordering of polymorph F2), P1: +23.4, +7.5, 22.58, 1.75, spin-polarised
F3-1 (one ordering of polymorph F3), P1: +23.7, +8.5, 22.91, 1.91, spin-polarised
S16 (an ordered state), P1: +28.5, +12.7, 22.98, 1.70, spin-polarised
F3-2 (an ordered state), P1: +29.1, +13.2, 23.03, 1.81, spin-polarised
S242 (an ordered state), P1: +46.6, +29.9, 21.78, 1.58, spin-polarised
F1-SQS (a special quasirandom structure of polymorph F1), P1: +86.5, +71.2, 22.97, 1.75, spin-polarised

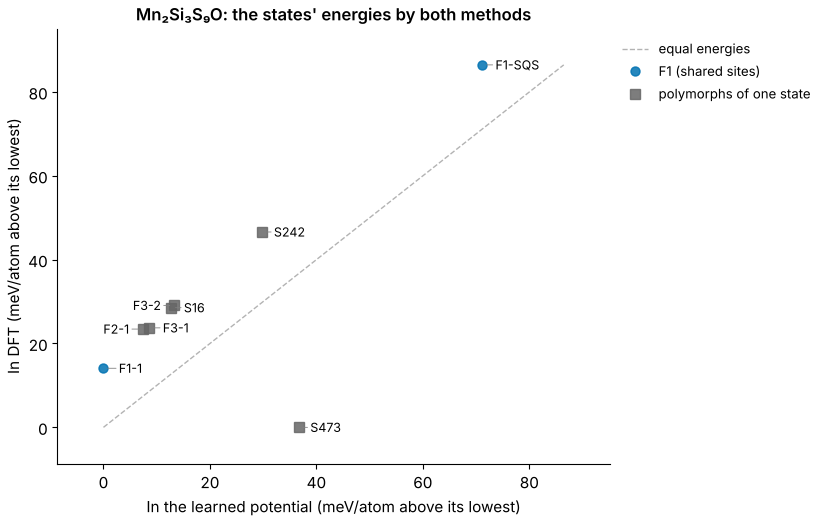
The static energies of the 8 states relaxed in r²SCAN+rVV10 against the learned potential's, by polymorph. DFT puts S473 lowest, and the potential's lowest of these, F1-1, 14.1 meV/atom above it. After a common shift the two differ by 17.3 meV/atom, as a root mean square.

## Each polymorph's properties

The polymorphs' properties are for static structures, with no thermal expansion and no shift of the gap by vibrations.

Polymorph S473, which is taken as one ordered structure:
volume: 20.71 Å³/atom
r²SCAN+rVV10 gap: 0.101 eV
r²SCAN+rVV10 direct gap: 0.533 eV
net moment: 0.533 μB/atom
mean inverse hole mass: 0.78 per electron mass
mean inverse electron mass: 0.85 per electron mass

Polymorph F1, from its one ordering with a weight in DFT, F1-1:
volume: 22.73 Å³/atom
r²SCAN+rVV10 gap: 1.585 eV
r²SCAN+rVV10 direct gap: 1.895 eV
net moment: 0.667 μB/atom
mean inverse hole mass: 0.91 per electron mass
mean inverse electron mass: 0.62 per electron mass

Polymorph F2, from its one ordering with a weight in DFT, F2-1:
volume: 22.58 Å³/atom
r²SCAN+rVV10 gap: 1.750 eV
r²SCAN+rVV10 direct gap: 2.019 eV
net moment: 0.667 μB/atom
mean inverse hole mass: 0.67 per electron mass
mean inverse electron mass: 0.51 per electron mass

Polymorph F3, from its one ordering with a weight in DFT, F3-1:
volume: 22.91 Å³/atom
r²SCAN+rVV10 gap: 1.908 eV
r²SCAN+rVV10 direct gap: 2.186 eV
net moment: 0.667 μB/atom
mean inverse hole mass: 0.14 per electron mass
mean inverse electron mass: 0.14 per electron mass

Polymorph S16, which is taken as one ordered structure:
volume: 22.98 Å³/atom
r²SCAN+rVV10 gap: 1.703 eV
r²SCAN+rVV10 direct gap: 1.991 eV
net moment: 0.667 μB/atom
mean inverse hole mass: 0.54 per electron mass
mean inverse electron mass: 0.52 per electron mass

Polymorph F3-2, which is taken as one ordered structure:
volume: 23.03 Å³/atom
r²SCAN+rVV10 gap: 1.808 eV
r²SCAN+rVV10 direct gap: 2.207 eV
net moment: 0.667 μB/atom
mean inverse hole mass: 0.30 per electron mass
mean inverse electron mass: 0.14 per electron mass

Polymorph S242, which is taken as one ordered structure:
volume: 21.78 Å³/atom
r²SCAN+rVV10 gap: 1.576 eV
r²SCAN+rVV10 direct gap: 2.078 eV
net moment: 0.667 μB/atom
mean inverse hole mass: 0.36 per electron mass
mean inverse electron mass: 0.43 per electron mass

The mean density of states of polymorph F1 at 300 K, per eV and atom, every 0.2 eV from -8 eV, with each ordering's valence top or Fermi level at 0:
0.21 0.26 0.03 0.11 0.31 0.24 0.15 0.31 0.45 0.55 0.53 0.53 0.60 0.43 0.43 0.55 0.55 0.61 0.65 0.63 0.79 0.86 0.72 0.85 0.85 0.82 0.90 0.82 0.82 0.91 0.89 0.88 0.80 0.62 0.47 0.26 0.25 0.15 0.15 0.16 0.06 0.00 0.00 0.00 0.00 0.00 0.00 0.00 0.06 0.23 0.49 0.69 0.57 0.47 0.56 0.59 0.63 0.73 0.37 0.46 0.53 0.47 0.53 0.60 0.58 0.69 0.68 0.64 0.57 0.52

The mean density of states of polymorph F1 at 900 K, per eV and atom, every 0.2 eV from -8 eV, with each ordering's valence top or Fermi level at 0:
0.21 0.26 0.03 0.11 0.31 0.24 0.15 0.31 0.45 0.55 0.53 0.53 0.60 0.43 0.43 0.55 0.55 0.61 0.65 0.63 0.79 0.86 0.72 0.85 0.85 0.82 0.90 0.82 0.82 0.91 0.89 0.88 0.80 0.62 0.47 0.26 0.25 0.15 0.15 0.16 0.06 0.00 0.00 0.00 0.00 0.00 0.00 0.00 0.06 0.23 0.49 0.69 0.57 0.47 0.56 0.59 0.63 0.73 0.37 0.46 0.53 0.47 0.53 0.60 0.58 0.69 0.68 0.64 0.57 0.52

The mean density of states of polymorph F3 at 300 K, per eV and atom, every 0.2 eV from -8 eV, with each ordering's valence top or Fermi level at 0:
0.17 0.25 0.18 0.05 0.10 0.27 0.25 0.18 0.26 0.43 0.61 0.60 0.44 0.49 0.54 0.54 0.55 0.56 0.66 0.70 0.68 0.83 0.79 0.77 0.86 0.88 0.89 0.84 0.73 0.75 0.82 0.78 0.76 0.72 0.62 0.57 0.47 0.27 0.23 0.15 0.07 0.00 0.00 0.00 0.00 0.00 0.00 0.00 0.00 0.04 0.35 0.55 0.62 0.61 0.51 0.43 0.59 0.70 0.60 0.41 0.54 0.60 0.59 0.59 0.58 0.61 0.60

The mean density of states of polymorph F3 at 900 K, per eV and atom, every 0.2 eV from -8 eV, with each ordering's valence top or Fermi level at 0:
0.17 0.25 0.18 0.05 0.10 0.27 0.25 0.18 0.26 0.43 0.61 0.60 0.44 0.49 0.54 0.54 0.55 0.56 0.66 0.70 0.68 0.83 0.79 0.77 0.86 0.88 0.89 0.84 0.73 0.75 0.82 0.78 0.76 0.72 0.62 0.57 0.47 0.27 0.23 0.15 0.07 0.00 0.00 0.00 0.00 0.00 0.00 0.00 0.00 0.04 0.35 0.55 0.62 0.61 0.51 0.43 0.59 0.70 0.60 0.41 0.54 0.60 0.59 0.59 0.58 0.61 0.60

The mean density of states of polymorph F2 at 300 K, per eV and atom, every 0.2 eV from -8 eV, with each ordering's valence top or Fermi level at 0:
0.24 0.22 0.11 0.03 0.18 0.30 0.22 0.22 0.34 0.64 0.55 0.45 0.45 0.49 0.51 0.53 0.58 0.61 0.63 0.68 0.81 0.80 0.74 0.79 0.90 0.89 0.89 0.84 0.80 0.89 0.85 0.77 0.68 0.65 0.53 0.36 0.48 0.25 0.13 0.17 0.07 0.00 0.00 0.00 0.00 0.00 0.00 0.00 0.01 0.09 0.39 0.68 0.69 0.58 0.60 0.55 0.57 0.66 0.45 0.43 0.55 0.51 0.49 0.57 0.64 0.65 0.67 0.63 0.56

The mean density of states of polymorph F2 at 900 K, per eV and atom, every 0.2 eV from -8 eV, with each ordering's valence top or Fermi level at 0:
0.24 0.22 0.11 0.03 0.18 0.30 0.22 0.22 0.34 0.64 0.55 0.45 0.45 0.49 0.51 0.53 0.58 0.61 0.63 0.68 0.81 0.80 0.74 0.79 0.90 0.89 0.89 0.84 0.80 0.89 0.85 0.77 0.68 0.65 0.53 0.36 0.48 0.25 0.13 0.17 0.07 0.00 0.00 0.00 0.00 0.00 0.00 0.00 0.01 0.09 0.39 0.68 0.69 0.58 0.60 0.55 0.57 0.66 0.45 0.43 0.55 0.51 0.49 0.57 0.64 0.65 0.67 0.63 0.56

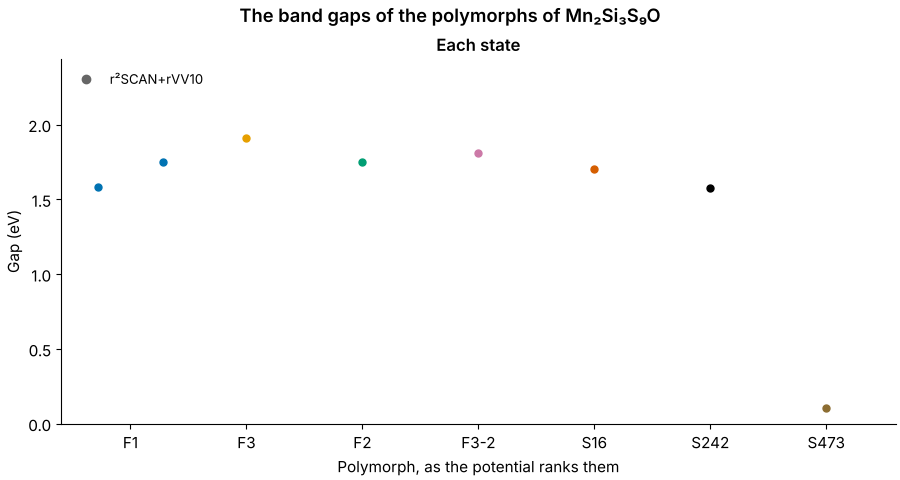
The gaps of each polymorph's states that have DFT; in r²SCAN+rVV10 F1 has 1.58 to 1.75 eV, counting the cell that began quasirandom.

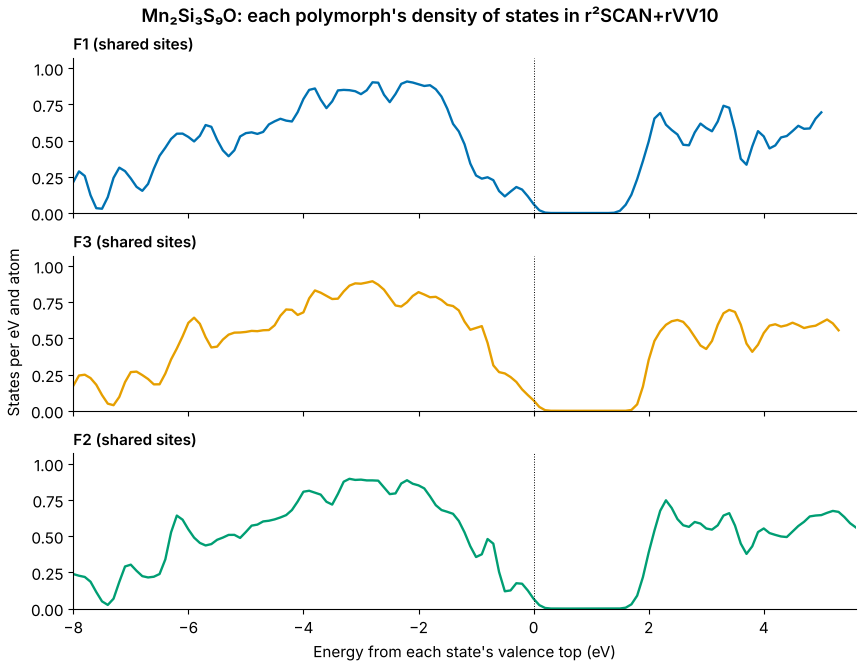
The density of states of F1, F3 and F2, the lowest 3 polymorphs in the potential at 300 K that have DFT. Each state's valence top is put at 0, and each is smeared by 0.1 eV.
